# Local structure and the atoms' vibrations: Cr2Se2O7, polymorph S1

The nominal charges in Cr2Se2O7 are Cr +3, Se +4 and O -2.

The phonons here are calculated in the learned interatomic potential that was used for the structure search.

Total scattering and X-ray absorption fine structure see distances between atoms, blurred by vibration. Neighbours tend to move together, so the blur is less than their separate motions would give. For two atoms joined by the unit vector d, the mean square relative displacement is σ² = d·U₁·d + d·U₂·d − 2⟨(d·u₁)(d·u₂)⟩, where U is an atom's own mean square displacement and the last term is summed over all the phonons with their phases.

## Polymorph S1

The phonons are the learned potential's, from a supercell of 2860 atoms and a mesh of 12×8×8 wave vectors. Distances are those of its static structure, with no thermal expansion.

### Near contacts

Each row is a set of contacts that symmetry makes equal, in the first shell of its two elements. Two elements are listed if their shortest distance is within 1.25 times the larger of their nearest-neighbour distances. A shell ends at the widest gap in their distances that begins within 1.35 times the shortest. σ² is in Å². The last column is the share of the two atoms' separate motion at 300 K that their moving together removes.

| Pair | Length (Å) | In the primitive cell | σ² at 20 K | σ² at 100 K | σ² at 200 K | σ² at 300 K | σ² at 450 K | σ² at 600 K | Correlation |
| --- | --- | --- | --- | --- | --- | --- | --- | --- | --- |
| Cr–O | 1.887 | 2 | 0.0024 | 0.0024 | 0.0025 | 0.0027 | 0.0033 | 0.0041 | 73% |
| Cr–O | 1.903 | 2 | 0.0023 | 0.0023 | 0.0025 | 0.0028 | 0.0034 | 0.0042 | 69% |
| Cr–O | 1.906 | 2 | 0.0023 | 0.0023 | 0.0025 | 0.0029 | 0.0035 | 0.0043 | 69% |
| Cr–O | 1.930 | 2 | 0.0024 | 0.0024 | 0.0026 | 0.0030 | 0.0037 | 0.0046 | 68% |
| Cr–O | 1.957 | 2 | 0.0026 | 0.0026 | 0.0028 | 0.0032 | 0.0040 | 0.0049 | 67% |
| Cr–O | 1.974 | 2 | 0.0027 | 0.0028 | 0.0030 | 0.0036 | 0.0046 | 0.0057 | 68% |
| Cr–O | 2.005 | 2 | 0.0028 | 0.0029 | 0.0032 | 0.0038 | 0.0049 | 0.0062 | 63% |
| Cr–O | 2.010 | 2 | 0.0028 | 0.0029 | 0.0033 | 0.0040 | 0.0052 | 0.0066 | 64% |
| Cr–O | 2.032 | 2 | 0.0029 | 0.0030 | 0.0033 | 0.0040 | 0.0052 | 0.0065 | 60% |
| Cr–O | 2.034 | 2 | 0.0029 | 0.0030 | 0.0034 | 0.0041 | 0.0053 | 0.0067 | 60% |
| Cr–O | 2.042 | 2 | 0.0029 | 0.0029 | 0.0033 | 0.0039 | 0.0050 | 0.0063 | 60% |
| Cr–O | 2.065 | 2 | 0.0031 | 0.0032 | 0.0037 | 0.0045 | 0.0060 | 0.0076 | 57% |
| Se–O | 1.662 | 2 | 0.0015 | 0.0015 | 0.0016 | 0.0016 | 0.0018 | 0.0021 | 87% |
| Se–O | 1.681 | 2 | 0.0016 | 0.0016 | 0.0016 | 0.0017 | 0.0019 | 0.0023 | 86% |
| Se–O | 1.682 | 2 | 0.0016 | 0.0016 | 0.0017 | 0.0018 | 0.0020 | 0.0023 | 86% |
| Se–O | 1.722 | 2 | 0.0018 | 0.0018 | 0.0018 | 0.0020 | 0.0023 | 0.0027 | 82% |
| Se–O | 1.737 | 2 | 0.0018 | 0.0019 | 0.0019 | 0.0021 | 0.0024 | 0.0029 | 79% |
| Se–O | 1.756 | 2 | 0.0019 | 0.0019 | 0.0020 | 0.0022 | 0.0026 | 0.0031 | 81% |

Where a shell is narrow, a measurement sees its thermal σ² and the static variance of its lengths added together. By kind, and split at any gap of over 0.2 Å, these are:

| Pair | Contacts in the primitive cell | Mean length (Å) | Static variance (Å²) | Thermal σ² at 20 K (Å²) | At 300 K | Range of lengths (Å) | Range of σ² at 300 K |
| --- | --- | --- | --- | --- | --- | --- | --- |
| Cr–O | 24 | 1.979 | 0.0034 | 0.0027 | 0.0035 | 1.887 to 2.065 | 0.0027 to 0.0045 |
| Se–O | 12 | 1.707 | 0.0011 | 0.0017 | 0.0019 | 1.662 to 1.756 | 0.0016 to 0.0022 |

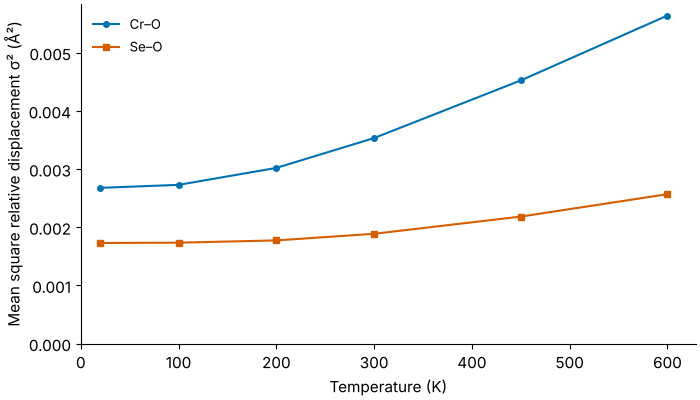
The mean σ² of each kind of near contact in S1. A stiff bond has a small value that rises slowly.

### Pair distribution

Every pair within 13.5 Å adds a Gaussian of variance σ² at its distance. With ρᵢⱼ(r) the pairs of two elements per Å and per atom, each counted from both of its atoms, ρ the atoms per Å³ and w an element's weight, G(r) = Σ wᵢ·wⱼ·ρᵢⱼ(r)/(⟨w⟩²·r) − 4πr·ρ. Here ρ = 1/12.434. For X-rays w is taken as the atomic number, and for neutrons it is the natural element's scattering length in pymatgen's table. At 300 K, in 1/Å²:

| r (Å) | X-rays | neutrons |
| --- | --- | --- |
| 1.20 | −1.21 | −1.21 |
| 1.30 | −1.31 | −1.31 |
| 1.40 | −1.41 | −1.41 |
| 1.50 | −1.52 | −1.52 |
| 1.60 | −0.83 | −0.65 |
| 1.70 | 3.29 | 4.47 |
| 1.80 | −0.18 | 0.03 |
| 1.90 | 1.17 | 0.55 |
| 2.00 | 1.60 | 0.87 |
| 2.10 | −0.63 | −0.93 |
| 2.20 | −2.12 | −2.14 |
| 2.30 | −2.32 | −2.32 |
| 2.40 | −2.40 | −2.34 |
| 2.50 | −2.25 | −1.47 |
| 2.60 | −1.68 | 0.77 |
| 2.70 | −0.97 | 2.12 |
| 2.80 | −1.34 | 1.76 |
| 2.90 | −1.17 | 0.65 |
| 3.00 | 0.09 | 0.38 |
| 3.10 | −0.34 | −0.06 |
| 3.20 | 2.44 | 0.25 |
| 3.30 | 3.94 | 0.64 |
| 3.40 | 5.48 | 1.12 |
| 3.50 | 1.27 | −0.04 |
| 3.60 | −0.79 | −0.66 |
| 3.70 | −0.92 | −1.03 |
| 3.80 | −1.14 | −1.42 |
| 3.90 | −1.27 | −0.82 |
| 4.00 | −0.27 | −0.49 |
| 4.10 | 0.79 | −0.34 |
| 4.20 | 1.39 | 0.44 |
| 4.30 | 0.68 | 0.50 |
| 4.40 | −0.39 | 0.18 |
| 4.50 | −0.26 | 0.57 |
| 4.60 | 0.30 | 1.27 |
| 4.70 | −0.01 | 1.09 |
| 4.80 | −0.73 | 0.49 |
| 4.90 | −1.46 | −0.03 |
| 5.00 | −0.33 | 0.39 |
| 5.10 | 1.54 | 1.49 |
| 5.20 | 0.80 | 0.92 |
| 5.30 | −1.06 | −0.97 |
| 5.40 | −1.10 | −1.48 |
| 5.50 | −0.53 | −1.14 |
| 5.60 | −0.30 | −0.83 |
| 5.70 | −0.75 | −1.05 |
| 5.80 | −1.40 | −1.36 |
| 5.90 | 0.27 | −0.43 |
| 6.00 | 2.15 | 0.86 |
| 6.10 | 1.84 | 1.18 |
| 6.20 | 0.63 | 0.77 |
| 6.30 | −0.31 | 0.26 |
| 6.40 | −0.80 | −0.28 |
| 6.50 | −1.14 | −1.08 |
| 6.60 | −0.78 | −1.58 |
| 6.70 | −0.96 | −1.55 |
| 6.80 | −0.65 | −0.67 |
| 6.90 | 0.64 | 0.61 |
| 7.00 | 1.14 | 1.56 |
| 7.10 | 0.36 | 1.51 |
| 7.20 | 0.37 | 1.19 |
| 7.30 | 0.70 | 0.91 |
| 7.40 | 0.15 | 0.31 |
| 7.50 | −0.90 | −0.31 |
| 7.60 | −1.02 | −0.41 |
| 7.70 | −0.53 | −0.35 |
| 7.80 | −0.79 | −0.68 |
| 7.90 | −1.02 | −0.79 |
| 8.00 | −0.02 | −0.23 |

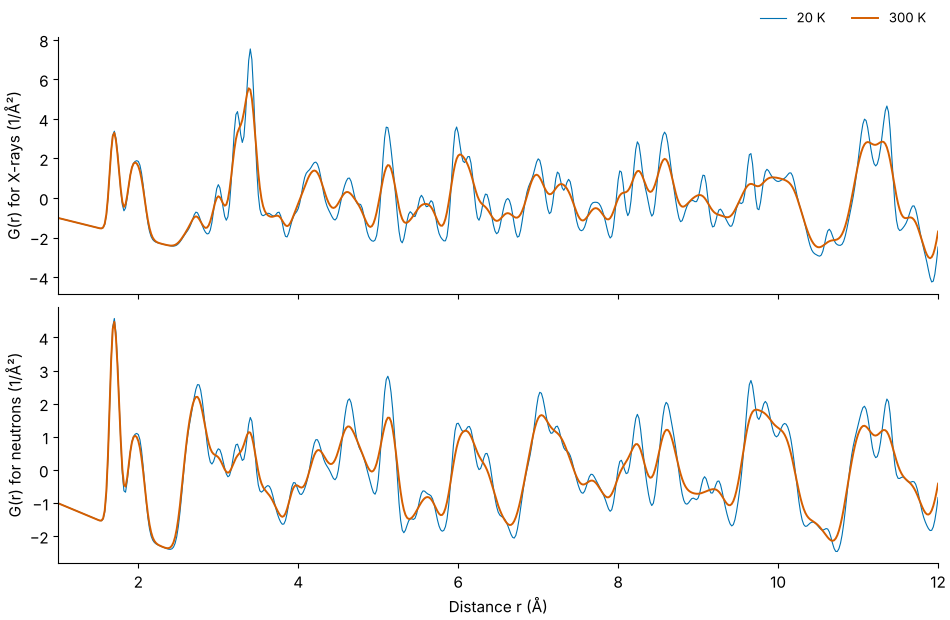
The reduced pair distribution function of S1 at 20 and 300 K, weighted for X-rays and for neutrons. The peaks' widths come from harmonic vibration alone, with no instrument's blur.

### Kinetic energies and isotopes

An atom's kinetic energy K is half of its share of every mode's energy, and its mean force constant is its mass times its mean square angular frequency. K exceeds the classical 3kT/2 by an amount that, when hot, goes as the force constant over the mass, so among one element's sites the stiffest draws the heavy isotopes most. Modes too soft to count elsewhere are given their classical energy here. For a nominal isotope one unit heavier than the element's mean mass m, whether or not it has one, ln β = (K/kT − 3/2)/(m + 1), to first order in the mass. For the first site below at 300 K that is (55.913/25.852 − 1.5)/(16.00 + 1) = 38.99×10⁻³. Between two phases at equilibrium the difference of their 1000 ln β is the vibrational part of the fractionation, per thousand. In the heaviest elements the nucleus's size matters more.

| Element | Atoms | Nearest neighbour (Å) | K at 20 K (meV) | K at 300 K | K at 600 K | Force constant (N/m) | 1000 ln β at 300 K | At 600 K |
| --- | --- | --- | --- | --- | --- | --- | --- | --- |
| O | 2 | 1.737 | 43.891 | 55.913 | 86.980 | 248 | 38.99 | 10.72 |
| O | 2 | 1.682 | 42.269 | 55.908 | 87.143 | 255 | 38.98 | 10.91 |
| O | 2 | 1.756 | 46.545 | 57.485 | 87.840 | 271 | 42.57 | 11.70 |
| O | 2 | 1.722 | 45.148 | 56.614 | 87.379 | 259 | 40.59 | 11.18 |
| O | 2 | 1.662 | 42.649 | 56.357 | 87.508 | 266 | 40.00 | 11.32 |
| O | 2 | 1.887 | 45.902 | 57.225 | 87.723 | 268 | 41.98 | 11.57 |
| O | 2 | 1.681 | 43.062 | 56.833 | 87.740 | 271 | 41.08 | 11.59 |
| Cr | 2 | 1.906 | 29.837 | 47.234 | 82.014 | 375 | 6.17 | 1.63 |
| Cr | 2 | 1.887 | 29.369 | 47.128 | 81.969 | 371 | 6.09 | 1.61 |
| Se | 2 | 1.681 | 24.508 | 46.435 | 81.773 | 549 | 3.70 | 1.02 |
| Se | 2 | 1.662 | 25.097 | 46.519 | 81.819 | 555 | 3.74 | 1.03 |

## Limits

The motion is harmonic, so the peaks are symmetric. These values have no error bar of their own. The potential has no spins, so magnetic order, its heat capacity and its coupling to the lattice are left out. No separate long-range electric term is added to the phonons, so the splitting of longitudinal from transverse optical modes is missing at Γ and rough near it.
